# Polymorphs under pressure: LiLaYGe3Se9Cl, polymorph F1

DFT here is VASP in r²SCAN+rVV10.

The nominal charges in LiLaYGe3Se9Cl are Li +1, La +3, Y +3, Ge +4, Se -2 and Cl -1.

## The polymorphs of LiLaYGe3Se9Cl under pressure

Pressure favours the denser polymorph, since its free energy rises at a rate equal to its volume. All are counted from F1, which has the lowest free energy at 300 K among those calculated in DFT, though it need not have the lowest static energy. To first order, one that lies ΔF above it and differs in volume by ΔV overtakes it at P = −ΔF/ΔV, where one GPa times one Å³ is 6.2415 meV. The static energy ΔE gives a second estimate, without vibrations or the orderings' entropy.

No new runs are needed for this. A static energy is that of the polymorph's lowest state, as it was relaxed for the ranking in r²SCAN+rVV10, with no spin–orbit coupling, and a volume is the mean over its states by their shares at 300 K. The free energies are those of the polymorphs' ranking, which adds the learned potential's harmonic vibrations and the orderings' entropy to DFT's energies. A relaxation settles a volume only roughly, so a ΔV within a chosen 0.5%, here 0.157 Å³/atom, is taken to leave the crossing unresolved.

| polymorph | volume (Å³/atom) | ΔV (Å³/atom) | ΔF at 300 K (meV/atom) | static ΔE (meV/atom) | crossing at 300 K (GPa) | static crossing (GPa) |
| --- | --- | --- | --- | --- | --- | --- |
| F1 | 31.426 | 0.000 | 0.00 | 0.00 | — | — |
| F3 | 31.110 | -0.316 | +0.89 | +1.34 | 0.45 | 0.68 |
| F2 | 31.213 | -0.213 | +0.98 | +0.89 | 0.74 | 0.67 |
| S14 | 31.132 | -0.294 | +1.32 | +1.65 | 0.72 | 0.90 |
| S23 | 31.049 | -0.377 | +1.53 | +2.49 | 0.65 | 1.06 |
| S33 | 31.251 | -0.175 | +2.33 | +3.02 | 2.13 | 2.76 |
| S19 | 31.280 | -0.146 | +2.40 | +2.35 | unresolved | unresolved |
| S38 | 31.081 | -0.345 | +3.47 | +3.05 | 1.61 | 1.42 |
| S556 | 26.636 | -4.790 | +9.31 | +8.75 | 0.31 | 0.29 |
| S790 | 30.651 | -0.775 | +11.54 | +17.44 | 2.39 | above 3.3 |
| S648 | 30.624 | -0.802 | +11.61 | +17.55 | 2.32 | above 3.3 |
| S779 | 30.489 | -0.937 | +11.73 | +17.65 | 2.01 | 3.02 |
| S898 | 30.920 | -0.506 | +13.35 | +19.95 | above 3.3 | above 3.3 |
| S972 | 26.676 | -4.750 | +13.97 | +16.53 | 0.47 | 0.56 |
| S800 | 30.424 | -1.002 | +14.44 | +20.50 | 2.31 | 3.28 |
| S915 | 30.660 | -0.766 | +14.91 | +21.22 | 3.12 | above 3.3 |

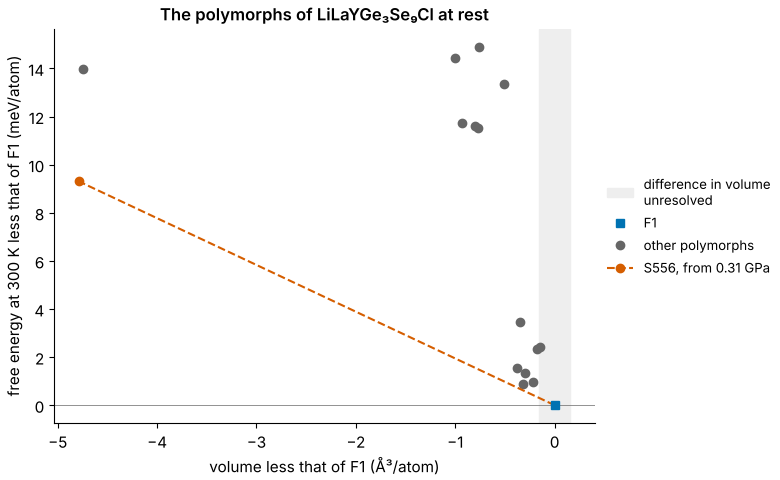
Each polymorph's free energy at 300 K against its static volume, both counted from those of F1. Pressure favours the points to the left. A dashed line leads to each polymorph that takes over, and its steepness is proportional to the pressure at which it does.

First order neglects that two polymorphs may compress differently, so it holds only at a pressure that is small beside the bulk modulus. That of F1's main ordering is 16.4 GPa, and the order is followed to a fifth of it, 3.3 GPa. At 300 K, S556 takes over from F1 at 9.31/(4.790 × 6.2415) = 0.31 GPa. Moving their difference in volume by 0.157 either way makes that 0.30 to 0.32 GPa, and each meV per atom of error in their free energies moves it by 0.03 GPa. Allowing for a volume that is up to 0.157 Å³/atom smaller than calculated, F3 might overtake F1 below 0.31 GPa.

### How far to trust it

The thermal terms are the learned potential's and harmonic, which is poor for a polymorph with soft modes, and nothing here measures their error. The volumes are static ones at rest, so thermal expansion is left out. Only polymorphs that were calculated in DFT are compared, so a denser one that is high at rest would be missed, and so would decomposition into other compounds.
